# The orderings of Mg5Zn4O2F14 on framework F3

The nominal charges in Mg5Zn4O2F14 are Mg +2, Zn +2, O -2 and F -1. This lists ways in which its elements can be arranged on one framework, each relaxed, atoms and cell together. These energies come from a learned interatomic potential, not from DFT, and are for static structures at zero pressure.

Framework F3 was taken from state S46. In its cell of 50 atoms, Mg and Zn share sites, which gives 43758 arrangements. With the shared sites taken as alike it has space group P1, and 1 symmetry operations map the cell on itself. 893 distinct ones were relaxed. A lattice cluster expansion proposed most of them, by importance sampling, but every energy is the potential's own.

The mean cell, in Å and degrees: a 4.656, b 6.195, c 19.459, α 85.4, β 88.8, γ 90.0
Its other atoms, in fractional coordinates:
O 0.058 0.885 0.523
O 0.532 0.161 0.434
O 0.998 0.383 0.530
O 0.533 0.653 0.434
F 0.549 0.115 0.589
F 0.984 0.920 0.379
F 0.044 0.199 0.268
F 0.074 0.257 0.034
F 0.479 0.781 0.942
F 0.088 0.816 0.796
F 0.534 0.939 0.303
F 0.963 0.977 0.152
F 0.982 0.039 0.915
F 0.051 0.103 0.665
F 0.549 0.623 0.588
F 0.463 0.219 0.180
F 0.571 0.000 0.060
F 0.473 0.840 0.702
F 0.479 0.280 0.941
F 0.001 0.421 0.382
F 0.044 0.698 0.268
F 0.073 0.758 0.033
F 0.588 0.059 0.823
F 0.087 0.318 0.793
F 0.546 0.441 0.300
F 0.963 0.478 0.151
F 0.981 0.536 0.915
F 0.052 0.596 0.666
F 0.532 0.340 0.708
F 0.464 0.722 0.180
F 0.570 0.501 0.061
F 0.587 0.561 0.823
The shared sites:
1 0.750 0.184 0.344
2 0.767 0.239 0.106
3 0.787 0.799 0.869
4 0.801 0.128 0.509
5 0.262 0.863 0.613
6 0.306 0.905 0.440
7 0.254 0.959 0.225
8 0.276 0.019 0.987
9 0.299 0.081 0.749
10 0.751 0.675 0.344
11 0.767 0.740 0.106
12 0.785 0.299 0.868
13 0.801 0.649 0.509
14 0.291 0.402 0.456
15 0.818 0.358 0.632
16 0.255 0.460 0.224
17 0.276 0.519 0.987
18 0.299 0.577 0.749

Each line gives the elements on the shared sites in that order, the space group before relaxing if it isn't P1, the number of arrangements that symmetry makes the same as this one, the relaxed volume in Å³/atom, and the energy in meV per atom above the lowest state of Mg5Zn4O2F14 that the search found. These are the 100 lowest of the 893, in no order.

Mg Mg Mg Zn Zn Zn Mg Zn Mg Zn Mg Mg Zn Zn Zn Mg Mg Mg, ×1, 11.08, +9.7
Zn Zn Mg Zn Zn Zn Mg Mg Mg Mg Mg Mg Zn Zn Mg Zn Mg Mg, ×1, 11.10, +13.8
Mg Mg Mg Zn Zn Zn Mg Mg Mg Zn Mg Mg Zn Zn Mg Zn Mg Zn, ×1, 11.09, +13.6
Zn Mg Mg Zn Zn Zn Zn Mg Mg Zn Mg Mg Zn Zn Mg Mg Mg Mg, ×1, 11.09, +9.6
Mg Mg Mg Zn Zn Zn Mg Mg Mg Zn Zn Mg Zn Zn Zn Mg Mg Mg, ×1, 11.08, +9.6
Mg Mg Mg Zn Zn Zn Zn Mg Zn Zn Mg Mg Zn Zn Mg Mg Mg Mg, ×1, 11.09, +13.4
Zn Zn Mg Zn Zn Zn Mg Mg Mg Zn Mg Mg Zn Zn Mg Mg Mg Mg, ×1, 11.09, +10.0
Mg Zn Mg Zn Zn Zn Mg Mg Zn Zn Mg Mg Zn Zn Mg Mg Mg Mg, ×1, 11.09, +13.7
Mg Mg Mg Zn Zn Zn Mg Mg Mg Zn Mg Mg Zn Zn Mg Mg Zn Zn, ×1, 11.09, +13.7
Zn Mg Mg Zn Mg Zn Mg Mg Mg Zn Mg Zn Zn Zn Zn Mg Mg Mg, ×1, 11.09, +11.4
Zn Mg Mg Zn Zn Zn Zn Mg Mg Mg Mg Mg Zn Zn Mg Zn Mg Mg, ×1, 11.10, +13.7
Zn Mg Mg Zn Zn Zn Mg Mg Zn Mg Mg Mg Zn Zn Mg Mg Mg Zn, ×1, 11.09, +13.4
Zn Mg Zn Zn Mg Zn Mg Mg Mg Zn Mg Mg Zn Zn Zn Mg Mg Mg, ×1, 11.09, +11.6
Mg Mg Mg Zn Zn Zn Zn Zn Mg Zn Mg Mg Zn Zn Mg Mg Mg Mg, ×1, 11.10, +13.7
Zn Mg Mg Zn Zn Zn Mg Mg Mg Mg Mg Mg Zn Zn Zn Mg Zn Mg, ×1, 11.08, +9.7
Mg Mg Mg Zn Zn Zn Mg Mg Zn Mg Mg Mg Zn Zn Zn Mg Zn Mg, ×1, 11.09, +13.6
Mg Zn Mg Zn Zn Zn Mg Mg Mg Mg Mg Mg Zn Zn Zn Mg Mg Zn, ×1, 11.08, +13.6
Zn Mg Mg Zn Mg Zn Zn Mg Mg Zn Mg Mg Zn Zn Zn Mg Mg Mg, ×1, 11.08, +11.1
Zn Mg Mg Zn Zn Zn Mg Mg Mg Zn Mg Mg Zn Zn Zn Mg Mg Mg, ×1, 11.07, +5.7
Mg Mg Mg Zn Zn Zn Zn Mg Mg Zn Zn Mg Zn Zn Mg Mg Mg Mg, ×1, 11.10, +13.7
Mg Mg Mg Zn Zn Zn Mg Mg Zn Zn Mg Mg Zn Zn Zn Mg Mg Mg, ×1, 11.07, +9.2
Mg Mg Mg Zn Zn Zn Mg Mg Zn Zn Mg Zn Zn Zn Mg Mg Mg Mg, ×1, 11.09, +13.6
Zn Mg Mg Zn Zn Zn Mg Mg Mg Zn Mg Zn Zn Zn Mg Mg Mg Mg, ×1, 11.09, +10.1
Zn Zn Mg Zn Mg Zn Mg Mg Mg Zn Mg Mg Zn Zn Zn Mg Mg Mg, ×1, 11.09, +11.5
Zn Mg Mg Zn Zn Zn Mg Mg Mg Mg Zn Mg Zn Zn Mg Mg Mg Zn, ×1, 11.09, +13.7
Mg Mg Zn Zn Zn Zn Mg Mg Zn Zn Mg Mg Zn Zn Mg Mg Mg Mg, ×1, 11.09, +13.8
Mg Mg Mg Zn Zn Zn Mg Mg Zn Mg Mg Mg Zn Zn Zn Zn Mg Mg, ×1, 11.08, +13.5
Zn Mg Zn Zn Zn Zn Mg Mg Mg Zn Mg Mg Zn Zn Mg Mg Mg Mg, ×1, 11.09, +10.2
Zn Mg Mg Zn Zn Zn Mg Mg Mg Mg Mg Mg Zn Zn Zn Zn Mg Mg, ×1, 11.08, +9.5
Mg Zn Mg Zn Zn Zn Mg Mg Mg Zn Mg Mg Zn Zn Zn Mg Mg Mg, ×1, 11.08, +9.7
Mg Mg Mg Zn Zn Zn Zn Mg Mg Zn Mg Zn Zn Zn Mg Mg Mg Mg, ×1, 11.10, +13.8
Zn Mg Mg Zn Zn Zn Mg Mg Mg Mg Mg Mg Zn Zn Zn Mg Mg Zn, ×1, 11.07, +9.2
Mg Mg Mg Zn Zn Zn Mg Mg Zn Mg Mg Mg Zn Zn Zn Mg Mg Zn, ×1, 11.08, +13.1
Zn Mg Mg Zn Zn Zn Mg Mg Mg Mg Zn Mg Zn Zn Mg Zn Mg Mg, ×1, 11.10, +13.8
Zn Mg Mg Zn Zn Zn Mg Zn Mg Zn Mg Mg Zn Zn Mg Mg Mg Mg, ×1, 11.09, +10.1
Mg Mg Mg Zn Zn Zn Mg Zn Zn Zn Mg Mg Zn Zn Mg Mg Mg Mg, ×1, 11.09, +13.7
Zn Mg Mg Zn Zn Zn Mg Mg Mg Zn Zn Mg Zn Zn Mg Mg Mg Mg, ×1, 11.09, +10.0
Mg Mg Mg Zn Zn Zn Zn Mg Mg Zn Mg Mg Zn Zn Zn Mg Mg Mg, ×1, 11.08, +9.4
Zn Mg Mg Zn Mg Zn Mg Mg Zn Zn Mg Mg Zn Zn Zn Mg Mg Mg, ×1, 11.08, +11.1
Mg Mg Mg Zn Zn Zn Mg Mg Mg Zn Mg Mg Zn Zn Mg Zn Zn Mg, ×1, 11.10, +13.8
Mg Mg Mg Zn Zn Zn Mg Mg Mg Zn Mg Zn Zn Zn Zn Mg Mg Mg, ×1, 11.08, +9.6
Mg Zn Mg Zn Zn Zn Zn Mg Mg Zn Mg Mg Zn Zn Mg Mg Mg Mg, ×1, 11.10, +13.7
Mg Mg Zn Zn Zn Zn Mg Mg Mg Zn Mg Mg Zn Zn Zn Mg Mg Mg, ×1, 11.08, +9.8
Zn Mg Mg Zn Zn Zn Mg Mg Zn Mg Mg Mg Zn Zn Mg Zn Mg Mg, ×1, 11.09, +13.5
Mg Mg Mg Zn Zn Zn Mg Mg Mg Mg Zn Mg Zn Zn Zn Mg Mg Zn, ×1, 11.09, +13.6
Zn Mg Mg Zn Mg Zn Mg Zn Mg Zn Mg Mg Zn Zn Zn Mg Mg Mg, ×1, 11.09, +11.5
Zn Zn Mg Zn Zn Zn Mg Mg Mg Mg Mg Mg Zn Zn Mg Mg Mg Zn, ×1, 11.09, +13.7
Zn Mg Mg Zn Zn Zn Mg Mg Zn Mg Mg Mg Zn Zn Mg Mg Zn Mg, ×1, 11.09, +13.7
Zn Mg Mg Zn Zn Zn Mg Mg Zn Zn Mg Mg Zn Zn Mg Mg Mg Mg, ×1, 11.09, +9.7
Zn Mg Mg Zn Mg Zn Mg Mg Mg Zn Zn Mg Zn Zn Zn Mg Mg Mg, ×1, 11.09, +11.5
Mg Mg Mg Zn Zn Zn Mg Mg Zn Zn Mg Mg Zn Zn Mg Mg Zn Mg, ×1, 11.09, +13.7
Zn Mg Mg Zn Zn Zn Mg Mg Mg Zn Mg Mg Zn Zn Mg Mg Zn Mg, ×1, 11.09, +10.1
Mg Mg Mg Zn Zn Zn Zn Zn Mg Mg Mg Mg Zn Zn Zn Mg Mg Mg, ×1, 11.09, +13.9
Zn Mg Mg Zn Zn Zn Mg Mg Mg Zn Mg Mg Zn Zn Mg Zn Mg Mg, ×1, 11.09, +9.8
Zn Mg Zn Zn Zn Zn Mg Mg Mg Mg Mg Mg Zn Zn Zn Mg Mg Mg, ×1, 11.08, +9.8
Mg Mg Mg Zn Zn Zn Mg Mg Zn Zn Mg Mg Zn Zn Mg Zn Mg Mg, ×1, 11.09, +13.6
Mg Mg Zn Zn Zn Zn Mg Mg Zn Mg Mg Mg Zn Zn Zn Mg Mg Mg, ×1, 11.08, +13.6
Mg Mg Mg Zn Zn Zn Zn Mg Mg Zn Mg Mg Zn Zn Mg Mg Mg Zn, ×1, 11.09, +13.4
Zn Mg Mg Zn Zn Zn Mg Mg Mg Mg Mg Mg Zn Zn Mg Zn Zn Mg, ×1, 11.10, +13.8
Zn Mg Mg Zn Zn Zn Mg Mg Mg Mg Mg Zn Zn Zn Zn Mg Mg Mg, ×1, 11.08, +9.6
Mg Mg Mg Zn Zn Zn Mg Mg Zn Mg Mg Zn Zn Zn Zn Mg Mg Mg, ×1, 11.08, +13.5
Zn Zn Mg Zn Zn Zn Zn Mg Mg Mg Mg Mg Zn Zn Mg Mg Mg Mg, ×1, 11.10, +13.7
Mg Mg Mg Zn Zn Zn Zn Mg Zn Mg Mg Mg Zn Zn Zn Mg Mg Mg, ×1, 11.08, +13.4
Zn Mg Mg Zn Zn Zn Zn Mg Mg Mg Mg Mg Zn Zn Zn Mg Mg Mg, ×1, 11.08, +9.4
Zn Mg Mg Zn Zn Zn Mg Mg Zn Mg Zn Mg Zn Zn Mg Mg Mg Mg, ×1, 11.09, +13.7
Mg Mg Mg Zn Zn Zn Mg Mg Mg Mg Mg Mg Zn Zn Zn Zn Mg Zn, ×1, 11.08, +13.5
Mg Mg Zn Zn Zn Zn Mg Mg Mg Zn Mg Mg Zn Zn Mg Mg Mg Zn, ×1, 11.09, +13.7
Zn Mg Mg Zn Mg Zn Mg Mg Mg Zn Mg Mg Zn Zn Zn Mg Zn Mg, ×1, 11.09, +11.5
Mg Mg Mg Zn Zn Zn Mg Mg Mg Zn Mg Zn Zn Zn Mg Mg Mg Zn, ×1, 11.09, +13.6
Zn Mg Mg Zn Zn Zn Mg Zn Zn Mg Mg Mg Zn Zn Mg Mg Mg Mg, ×1, 11.09, +13.7
Zn Mg Mg Zn Mg Zn Mg Mg Mg Zn Mg Mg Zn Zn Zn Zn Mg Mg, ×1, 11.09, +11.3
Mg Mg Mg Zn Zn Zn Mg Mg Mg Zn Mg Mg Zn Zn Zn Mg Mg Zn, ×1, 11.07, +9.2
Mg Mg Mg Zn Zn Zn Mg Mg Mg Zn Zn Mg Zn Zn Mg Zn Mg Mg, ×1, 11.10, +13.8
Mg Mg Mg Zn Zn Zn Mg Mg Mg Mg Mg Mg Zn Zn Zn Mg Zn Zn, ×1, 11.09, +13.6
Mg Zn Mg Zn Zn Zn Mg Mg Zn Mg Mg Mg Zn Zn Zn Mg Mg Mg, ×1, 11.09, +13.6
Zn Zn Mg Zn Zn Zn Mg Mg Mg Mg Mg Mg Zn Zn Zn Mg Mg Mg, ×1, 11.08, +9.6
Zn Mg Mg Zn Zn Zn Zn Mg Mg Mg Mg Zn Zn Zn Mg Mg Mg Mg, ×1, 11.10, +13.8
Mg Mg Mg Zn Zn Zn Mg Mg Mg Zn Zn Mg Zn Zn Mg Mg Mg Zn, ×1, 11.09, +13.7
Mg Mg Mg Zn Zn Zn Mg Mg Mg Zn Mg Mg Zn Zn Zn Zn Mg Mg, ×1, 11.08, +9.5
Zn Mg Mg Zn Mg Zn Mg Mg Mg Zn Mg Mg Zn Zn Zn Mg Mg Zn, ×1, 11.08, +11.1
Mg Zn Mg Zn Zn Zn Zn Mg Mg Mg Mg Mg Zn Zn Zn Mg Mg Mg, ×1, 11.09, +13.9
Zn Mg Mg Zn Zn Zn Mg Mg Zn Mg Mg Zn Zn Zn Mg Mg Mg Mg, ×1, 11.09, +13.6
Mg Mg Mg Zn Zn Zn Mg Zn Mg Zn Mg Mg Zn Zn Mg Mg Mg Zn, ×1, 11.09, +13.7
Zn Mg Mg Zn Zn Zn Zn Mg Mg Mg Zn Mg Zn Zn Mg Mg Mg Mg, ×1, 11.10, +13.7
Zn Mg Mg Zn Zn Zn Mg Mg Zn Mg Mg Mg Zn Zn Zn Mg Mg Mg, ×1, 11.07, +9.2
Zn Mg Mg Zn Zn Zn Zn Zn Mg Mg Mg Mg Zn Zn Mg Mg Mg Mg, ×1, 11.10, +13.7
Mg Mg Mg Zn Zn Zn Mg Mg Mg Zn Mg Mg Zn Zn Zn Mg Zn Mg, ×1, 11.08, +9.7
Mg Mg Mg Zn Zn Zn Mg Mg Mg Zn Mg Zn Zn Zn Mg Zn Mg Mg, ×1, 11.10, +13.9
Mg Mg Mg Zn Zn Zn Zn Mg Mg Zn Mg Mg Zn Zn Mg Zn Mg Mg, ×1, 11.10, +13.7
Zn Mg Mg Zn Zn Zn Mg Mg Mg Zn Mg Mg Zn Zn Mg Mg Mg Zn, ×1, 11.09, +9.7
Mg Mg Mg Zn Zn Zn Zn Mg Mg Mg Mg Zn Zn Zn Zn Mg Mg Mg, ×1, 11.09, +13.9
Zn Zn Mg Zn Zn Zn Mg Mg Zn Mg Mg Mg Zn Zn Mg Mg Mg Mg, ×1, 11.09, +13.7
Zn Mg Mg Zn Zn Zn Mg Mg Mg Mg Mg Mg Zn Zn Mg Mg Zn Zn, ×1, 11.09, +13.7
Zn Mg Mg Zn Zn Zn Mg Mg Mg Mg Mg Mg Zn Zn Mg Zn Mg Zn, ×1, 11.10, +13.5
Zn Mg Mg Zn Zn Zn Mg Mg Mg Mg Zn Mg Zn Zn Zn Mg Mg Mg, ×1, 11.08, +9.7
Zn Mg Mg Zn Zn Zn Zn Mg Zn Mg Mg Mg Zn Zn Mg Mg Mg Mg, ×1, 11.09, +13.4
Mg Mg Mg Zn Zn Zn Zn Mg Mg Zn Mg Mg Zn Zn Mg Mg Zn Mg, ×1, 11.10, +13.8
Mg Mg Mg Zn Zn Zn Mg Zn Zn Mg Mg Mg Zn Zn Zn Mg Mg Mg, ×1, 11.09, +13.6
Zn Mg Mg Zn Zn Zn Mg Zn Mg Mg Mg Mg Zn Zn Zn Mg Mg Mg, ×1, 11.08, +9.7
Mg Zn Mg Zn Zn Zn Mg Mg Mg Zn Mg Mg Zn Zn Mg Zn Mg Mg, ×1, 11.10, +13.8

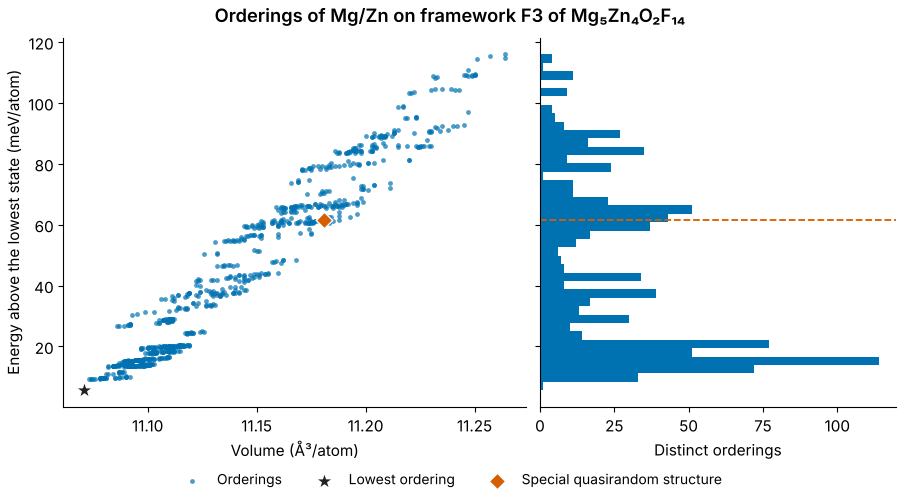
A sample of 893 orderings of Mg/Zn in the 50-atom cell of framework F3, weighted towards low energies, lies from +5.7 to +116.0 meV/atom once relaxed. The special quasirandom structure lies at +61.5.
